# Raman spectra of a single crystal: Mg5Zn8Sn5O4F28, polymorph F1

The nominal charges in Mg5Zn8Sn5O4F28 are Mg +2, Zn +2, Sn +2, O -2 and F -1.

The state of this polymorph that was run is F1-1.

The modes are from r²SCAN+rVV10, and the response to a field from r²SCAN, in our DFT code.

A single crystal shows a mode's Raman tensor entry by entry. With the laser polarised along i and the analyser along j, a line's area goes as the square of the entry ij, summed over a degenerate mode's partners, times (ν₀ − ν)⁴ (n + 1)/ν, as in a powder. The tensors are those calculated for the Raman spectrum, in the Cartesian axes of the relaxed cell, and are printed in its log.

The largest area is that of the mode at 57 cm⁻¹ (A) in the geometry zz, where the squared entry is 0.1013 Å⁴/amu. With that as 100, at 532 nm and 300 K, the areas are:

| cm⁻¹ | Symmetry | xx | yy | zz | yz | xz | xy |
| --- | --- | --- | --- | --- | --- | --- | --- |
| 42.7 | A | 67.7 | 0.8 | 92.3 | 2.6 | 0.2 | 0.2 |
| 50.8 | A | 0.3 | 0.3 | 0.0 | 0.6 | 1.2 | 44.0 |
| 52.7 | A | 0.2 | 21.8 | 31.6 | 5.5 | 2.0 | 12.4 |
| 56.5 | A | 0.4 | 13.2 | 100.0 | 2.9 | 17.5 | 9.1 |
| 61.2 | A | 2.5 | 8.9 | 40.8 | 11.4 | 3.9 | 2.6 |
| 62.8 | A | 1.9 | 33.7 | 34.6 | 1.2 | 11.0 | 5.9 |
| 67.7 | A | 28.2 | 1.2 | 8.2 | 0.7 | 0.2 | 36.1 |
| 73.2 | A | 5.1 | 47.4 | 20.4 | 15.8 | 3.7 | 1.1 |
| 76.0 | A | 20.2 | 30.9 | 1.3 | 2.5 | 12.5 | 4.2 |
| 77.5 | A | 13.7 | 9.2 | 0.1 | 0.5 | 6.5 | 0.0 |
| 82.0 | A | 0.2 | 4.4 | 16.1 | 2.4 | 0.8 | 5.2 |
| 83.4 | A | 13.6 | 1.9 | 3.1 | 1.0 | 10.0 | 7.0 |
| 84.6 | A | 0.9 | 0.1 | 1.1 | 0.1 | 2.0 | 9.8 |
| 90.1 | A | 5.6 | 0.7 | 1.0 | 0.4 | 1.4 | 6.0 |
| 93.1 | A | 8.6 | 11.0 | 0.0 | 0.7 | 2.2 | 1.6 |
| 93.5 | A | 3.1 | 0.2 | 29.0 | 18.0 | 0.1 | 0.2 |
| 98.9 | A | 0.0 | 0.0 | 1.3 | 4.4 | 20.6 | 0.2 |
| 101.5 | A | 10.6 | 1.5 | 0.0 | 3.1 | 0.3 | 0.3 |
| 106.8 | A | 17.2 | 3.1 | 0.5 | 9.6 | 0.6 | 1.1 |
| 109.5 | A | 1.3 | 2.0 | 8.4 | 0.8 | 5.2 | 0.6 |
| 114.1 | A | 0.0 | 0.4 | 1.0 | 0.0 | 0.6 | 0.3 |
| 115.8 | A | 45.2 | 7.7 | 6.1 | 14.0 | 2.0 | 2.5 |
| 116.3 | A | 17.9 | 8.2 | 5.1 | 0.6 | 10.5 | 2.9 |
| 120.8 | A | 14.5 | 59.8 | 10.6 | 1.9 | 2.4 | 0.0 |
| 121.9 | A | 0.2 | 9.1 | 57.8 | 34.5 | 10.6 | 0.1 |
| 123.6 | A | 22.4 | 30.3 | 33.2 | 0.2 | 0.0 | 0.2 |
| 128.1 | A | 2.7 | 11.0 | 2.3 | 0.1 | 16.3 | 0.7 |
| 129.8 | A | 5.2 | 0.3 | 12.3 | 4.3 | 0.2 | 0.1 |
| 132.4 | A | 7.3 | 1.5 | 1.9 | 0.1 | 2.4 | 0.0 |
| 135.8 | A | 0.7 | 3.6 | 0.0 | 0.6 | 1.0 | 0.0 |
| 136.5 | A | 3.3 | 3.0 | 9.4 | 0.0 | 1.0 | 5.0 |
| 138.3 | A | 0.0 | 3.5 | 0.0 | 0.0 | 1.3 | 0.0 |
| 140.7 | A | 6.5 | 2.0 | 14.7 | 0.1 | 0.9 | 0.5 |
| 142.5 | A | 1.1 | 9.4 | 15.3 | 3.0 | 0.0 | 0.8 |
| 144.9 | A | 8.8 | 1.4 | 0.5 | 2.2 | 0.0 | 0.0 |
| 147.8 | A | 2.7 | 0.6 | 3.8 | 0.2 | 0.4 | 0.2 |
| 151.5 | A | 2.0 | 0.3 | 5.1 | 3.5 | 0.6 | 0.1 |
| 152.9 | A | 0.1 | 0.5 | 0.4 | 4.8 | 2.2 | 0.4 |
| 154.8 | A | 0.2 | 2.0 | 7.4 | 1.9 | 0.0 | 0.8 |
| 159.6 | A | 3.4 | 15.5 | 25.9 | 2.7 | 0.1 | 0.5 |
| 160.1 | A | 2.0 | 0.1 | 0.5 | 0.2 | 0.6 | 0.5 |
| 162.5 | A | 4.0 | 1.6 | 1.9 | 2.6 | 1.0 | 0.5 |
| 163.1 | A | 1.4 | 0.7 | 0.8 | 1.1 | 0.7 | 0.2 |
| 165.0 | A | 16.3 | 9.7 | 0.0 | 1.1 | 1.9 | 0.7 |
| 169.5 | A | 0.3 | 11.4 | 1.9 | 0.4 | 0.0 | 0.8 |
| 170.9 | A | 5.2 | 0.0 | 0.0 | 0.6 | 0.4 | 0.4 |
| 172.4 | A | 2.5 | 3.7 | 7.7 | 0.4 | 0.4 | 0.3 |
| 175.2 | A | 6.0 | 13.3 | 1.4 | 0.0 | 0.3 | 0.0 |
| 176.0 | A | 0.4 | 0.0 | 0.3 | 0.3 | 0.0 | 1.3 |
| 179.7 | A | 0.0 | 7.0 | 7.7 | 1.5 | 1.0 | 1.1 |
| 183.4 | A | 10.2 | 8.9 | 45.1 | 7.1 | 0.6 | 0.1 |
| 185.6 | A | 2.4 | 5.5 | 3.0 | 0.1 | 2.0 | 0.0 |
| 187.0 | A | 0.0 | 0.2 | 0.8 | 0.1 | 0.2 | 0.0 |
| 188.9 | A | 9.8 | 22.0 | 23.1 | 1.4 | 1.2 | 0.2 |
| 190.0 | A | 0.0 | 0.6 | 0.4 | 0.0 | 0.2 | 0.3 |
| 197.3 | A | 2.2 | 1.1 | 4.5 | 0.0 | 0.4 | 0.1 |
| 199.3 | A | 0.0 | 11.0 | 9.1 | 0.6 | 0.2 | 0.1 |
| 200.7 | A | 0.5 | 0.1 | 0.1 | 0.4 | 0.1 | 2.9 |
| 201.7 | A | 17.4 | 22.3 | 0.7 | 0.0 | 0.1 | 0.9 |
| 204.9 | A | 3.5 | 0.0 | 5.8 | 0.0 | 0.1 | 0.2 |
| 206.4 | A | 1.3 | 1.7 | 0.0 | 0.1 | 2.9 | 0.2 |
| 210.1 | A | 3.1 | 7.6 | 19.2 | 9.2 | 1.2 | 0.0 |
| 211.1 | A | 0.4 | 0.0 | 6.9 | 0.0 | 0.0 | 0.6 |
| 217.6 | A | 4.8 | 7.1 | 20.9 | 0.3 | 0.4 | 3.7 |
| 221.5 | A | 2.9 | 0.4 | 0.7 | 0.6 | 0.5 | 0.1 |
| 223.2 | A | 15.3 | 1.9 | 10.4 | 0.0 | 0.4 | 0.2 |
| 225.3 | A | 2.7 | 11.4 | 3.3 | 0.6 | 0.8 | 0.0 |
| 227.0 | A | 8.3 | 0.3 | 24.7 | 1.3 | 1.3 | 0.6 |
| 229.7 | A | 4.3 | 5.0 | 0.3 | 0.6 | 0.0 | 0.3 |
| 234.6 | A | 4.7 | 1.1 | 1.2 | 0.1 | 0.4 | 0.5 |
| 239.3 | A | 1.7 | 0.0 | 2.5 | 0.0 | 0.0 | 0.0 |
| 242.6 | A | 0.0 | 0.2 | 0.5 | 0.3 | 0.6 | 0.0 |
| 244.4 | A | 0.0 | 0.3 | 0.2 | 0.1 | 0.1 | 0.2 |
| 245.5 | A | 3.6 | 0.1 | 1.1 | 0.4 | 0.9 | 0.0 |
| 246.4 | A | 0.2 | 9.5 | 10.2 | 0.4 | 0.8 | 0.0 |
| 248.6 | A | 3.6 | 0.3 | 11.9 | 0.4 | 0.1 | 0.1 |
| 253.9 | A | 0.5 | 3.4 | 3.4 | 0.0 | 0.2 | 0.4 |
| 258.2 | A | 1.5 | 5.4 | 0.7 | 0.2 | 0.3 | 0.2 |
| 261.0 | A | 0.4 | 0.0 | 0.0 | 0.0 | 0.3 | 0.0 |
| 263.5 | A | 4.9 | 7.6 | 23.5 | 5.0 | 0.5 | 1.0 |
| 265.8 | A | 3.3 | 0.0 | 2.6 | 0.7 | 0.1 | 0.0 |
| 271.9 | A | 1.0 | 1.8 | 4.0 | 0.5 | 0.2 | 0.1 |
| 274.6 | A | 2.4 | 7.7 | 0.4 | 0.1 | 1.4 | 0.1 |
| 277.9 | A | 6.7 | 20.6 | 8.4 | 1.7 | 1.7 | 1.6 |
| 283.1 | A | 0.1 | 0.3 | 3.5 | 0.2 | 0.6 | 0.5 |
| 285.7 | A | 6.1 | 0.3 | 0.0 | 0.0 | 0.0 | 0.9 |
| 288.0 | A | 4.2 | 1.9 | 0.0 | 0.3 | 0.3 | 0.9 |
| 288.6 | A | 0.3 | 0.1 | 2.6 | 0.7 | 0.4 | 0.0 |
| 292.1 | A | 3.1 | 0.1 | 1.0 | 0.2 | 1.2 | 0.8 |
| 298.3 | A | 3.0 | 0.8 | 0.5 | 0.2 | 0.0 | 0.1 |
| 303.0 | A | 0.6 | 5.0 | 1.2 | 0.2 | 0.2 | 0.5 |
| 307.7 | A | 0.2 | 1.0 | 1.2 | 0.1 | 0.0 | 0.3 |
| 310.5 | A | 3.2 | 0.5 | 0.2 | 0.2 | 0.0 | 0.0 |
| 311.6 | A | 0.0 | 1.0 | 0.2 | 0.2 | 0.3 | 0.0 |
| 314.6 | A | 3.4 | 0.1 | 1.5 | 0.1 | 0.1 | 0.0 |
| 317.8 | A | 4.4 | 2.6 | 0.6 | 0.0 | 2.1 | 0.0 |
| 319.4 | A | 0.2 | 2.1 | 5.9 | 0.1 | 0.7 | 0.3 |
| 326.5 | A | 0.3 | 0.0 | 10.1 | 0.7 | 0.1 | 0.7 |
| 328.8 | A | 3.2 | 0.3 | 0.0 | 0.2 | 0.0 | 0.4 |
| 334.7 | A | 0.0 | 1.6 | 3.5 | 0.7 | 0.1 | 0.6 |
| 339.1 | A | 0.0 | 0.3 | 6.2 | 1.3 | 0.6 | 0.0 |
| 342.3 | A | 1.0 | 3.9 | 4.1 | 1.6 | 0.3 | 0.3 |
| 350.9 | A | 5.3 | 2.5 | 15.5 | 2.0 | 0.1 | 0.2 |
| 352.4 | A | 1.5 | 2.9 | 11.8 | 1.0 | 0.1 | 1.0 |
| 361.9 | A | 0.3 | 1.0 | 3.4 | 2.1 | 0.1 | 0.0 |
| 362.4 | A | 2.1 | 1.6 | 7.7 | 2.8 | 1.1 | 0.0 |
| 365.5 | A | 2.1 | 0.0 | 8.3 | 0.6 | 0.5 | 0.0 |
| 371.2 | A | 6.5 | 1.0 | 0.3 | 0.4 | 0.1 | 0.1 |
| 376.8 | A | 0.1 | 0.0 | 2.6 | 0.0 | 0.3 | 0.4 |
| 382.4 | A | 4.0 | 0.9 | 8.7 | 0.1 | 0.1 | 0.3 |
| 386.1 | A | 0.0 | 3.4 | 17.0 | 1.2 | 0.1 | 0.5 |
| 395.0 | A | 1.9 | 2.6 | 0.4 | 0.0 | 0.2 | 0.0 |
| 396.8 | A | 0.1 | 0.9 | 0.7 | 1.0 | 0.1 | 0.0 |
| 397.1 | A | 0.0 | 3.8 | 1.0 | 0.1 | 0.1 | 0.7 |
| 403.5 | A | 1.5 | 12.3 | 0.8 | 0.9 | 0.4 | 0.6 |
| 405.6 | A | 0.2 | 4.4 | 0.9 | 0.4 | 0.0 | 0.1 |
| 409.9 | A | 0.0 | 3.7 | 0.1 | 0.3 | 0.3 | 0.1 |
| 414.1 | A | 0.2 | 1.3 | 0.1 | 0.6 | 0.1 | 0.9 |
| 421.6 | A | 0.8 | 1.0 | 0.0 | 0.1 | 0.0 | 0.0 |
| 427.8 | A | 0.1 | 0.4 | 3.3 | 0.3 | 0.0 | 0.0 |
| 430.6 | A | 0.5 | 3.6 | 1.0 | 0.0 | 0.1 | 0.1 |
| 435.3 | A | 0.0 | 0.1 | 0.6 | 0.0 | 0.1 | 0.0 |
| 437.1 | A | 0.3 | 7.5 | 1.5 | 1.1 | 0.4 | 0.2 |
| 438.5 | A | 0.1 | 1.7 | 0.0 | 0.2 | 0.1 | 0.1 |
| 444.4 | A | 0.6 | 2.4 | 0.2 | 0.0 | 0.1 | 0.3 |
| 447.4 | A | 0.1 | 2.9 | 6.3 | 0.0 | 0.3 | 0.0 |
| 452.5 | A | 1.1 | 7.3 | 0.1 | 0.6 | 0.0 | 0.9 |
| 458.1 | A | 2.9 | 6.4 | 17.6 | 3.5 | 0.1 | 0.1 |
| 461.9 | A | 0.5 | 4.2 | 2.8 | 2.2 | 0.3 | 0.1 |
| 465.3 | A | 0.6 | 2.0 | 17.3 | 4.2 | 0.1 | 0.1 |
| 468.3 | A | 1.1 | 0.1 | 4.2 | 1.0 | 0.0 | 0.4 |
| 472.9 | A | 1.3 | 0.3 | 3.9 | 5.8 | 0.3 | 0.0 |
| 484.3 | A | 0.8 | 7.2 | 3.3 | 2.1 | 0.3 | 0.1 |
| 496.6 | A | 0.5 | 2.3 | 2.5 | 0.0 | 0.2 | 0.0 |
| 502.0 | A | 0.0 | 0.7 | 1.6 | 0.1 | 0.1 | 0.1 |
| 505.7 | A | 1.5 | 12.0 | 37.4 | 7.7 | 0.1 | 0.1 |
| 507.1 | A | 0.9 | 1.4 | 11.6 | 2.7 | 0.0 | 0.0 |
| 508.3 | A | 0.0 | 0.0 | 20.5 | 3.8 | 0.0 | 0.0 |
| 517.8 | A | 0.2 | 4.4 | 7.6 | 1.2 | 0.0 | 0.0 |
| 521.4 | A | 1.6 | 9.9 | 30.5 | 5.3 | 0.0 | 0.4 |
| 528.7 | A | 0.7 | 1.3 | 2.4 | 0.0 | 0.0 | 0.0 |
| 530.5 | A | 2.8 | 7.2 | 7.5 | 0.3 | 0.0 | 0.1 |
| 533.8 | A | 0.4 | 0.1 | 6.8 | 0.5 | 0.2 | 0.0 |
| 547.5 | A | 0.1 | 0.0 | 2.4 | 0.7 | 0.0 | 0.1 |
| 572.3 | A | 0.4 | 4.8 | 6.0 | 0.2 | 0.0 | 0.0 |
| 591.4 | A | 2.8 | 5.8 | 4.9 | 1.8 | 0.0 | 0.0 |
| 596.1 | A | 0.1 | 0.0 | 3.1 | 0.0 | 0.2 | 0.0 |

The polar modes' values are for transverse waves, and a geometry that makes a longitudinal or an oblique wave would shift them.

The Raman tensors are static ones, which hold for a laser well below the crystal's electronic transitions. On its k-mesh, r²SCAN+rVV10 gives a gap of 3.22 eV and a smallest direct gap of 3.23 eV. The r²SCAN run for the field gives a gap of 3.29 eV on its own mesh. HSE06 gives 3.92 eV, on the mesh of its run in a field. The laser's 2.33 eV is 0.89 eV below the smallest calculated gap, where the approach to resonance can already strengthen some lines more than others.

These gaps are only a guide to where absorption starts, since semilocal functionals tend to make gaps too small, a k-mesh can miss the band edges, and excitons are left out. The modes' frequencies and symmetries don't depend on the laser, but the strengths are those of scattering far from resonance, and a spectrum measured with this laser may have different ones.

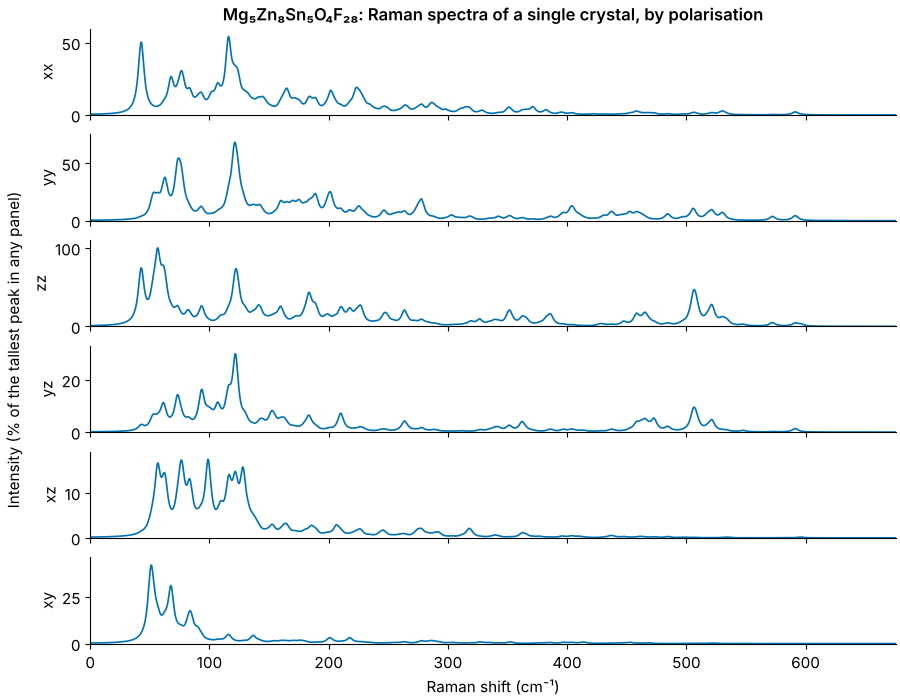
The Raman spectra of a single crystal of polymorph F1 of Mg5Zn8Sn5O4F28 at 532 nm and 300 K, with resonance left out. Each panel's two letters are the Cartesian axes along which the incoming and the scattered light are polarised, and each has its own scale. Lines are drawn 6 cm⁻¹ wide.
